# The statistical mechanics of HfMo3F22

The nominal charges in HfMo3F22 are Hf +4, Mo +6 and F -1. This works out the orderings within each of its polymorphs, which polymorph is lowest at each temperature, and whether it would split into other compounds. These energies come from a learned interatomic potential, not from DFT, and are for static structures at zero pressure. Heights are in meV per atom above the lowest state that the search found. A structure is given by its space group, its conventional cell in Å and degrees, and one atom of each site, with its Wyckoff position and fractional coordinates. Wave vectors and meshes refer to the primitive cell that was calculated, which isn't always the one printed. An atom's neighbours are those within 1.2 times the distance of its nearest, with each distance scaled by the two atoms' covalent radii, and any within the sum of those radii.

## Exchanges

The energy in eV to exchange two atoms and relax, from the cheapest to the dearest exchange tried:
In S1, in a cell of 52 atoms: Mo with Hf, 1.22 to 6.82.
In S2, in a cell of 52 atoms: Mo with Hf, 1.06 to 4.38.
In S3, in a cell of 52 atoms: Mo with Hf, 3.40 to 5.29.
In S4, in a cell of 52 atoms: Mo with Hf, 3.49 to 4.62.
In S5, in a cell of 52 atoms: Mo with Hf, 3.86 to 7.56.
In S6, in a cell of 52 atoms: Mo with Hf, 2.01 to 4.93.
In S7, in a cell of 52 atoms: Mo with Hf, 1.69 to 5.87.
In S8, in a cell of 52 atoms: Mo with Hf, 2.52 to 5.29.
In S9, in a cell of 52 atoms: Mo with Hf, 3.31 to 6.03.
In S10, in a cell of 52 atoms: Mo with Hf, 0.00 to 5.66.
In S11, in a cell of 52 atoms: Mo with Hf, 3.63 to 5.16.
In S14, in a cell of 52 atoms: Mo with Hf, 1.80 to 4.83.

## Framework F1

Framework F1 was taken from state S10. In its cell of 52 atoms, Mo and Hf share sites, which gives 28 arrangements. With the shared sites taken as alike it has space group P-1, and 2 symmetry operations map the cell on itself. Symmetry leaves 16 distinct ones, and all were relaxed. In 8 the atoms left the framework as they relaxed.

At 300 K, kT = 0.02585 eV. For F1, the 10 largest terms g exp(−ΔE/kT), with ΔE in eV for the cell of 52 atoms above its lowest ordering, and g the number of arrangements that an ordering stands for:
2 × exp(−0.0014/0.02585) = 1.894
2 × exp(−0.0066/0.02585) = 1.549
1 × exp(−0.0000/0.02585) = 1
1 × exp(−2.0136/0.02585) = 1.487e-34
2 × exp(−2.3558/0.02585) = 5.322e-40
2 × exp(−4.1022/0.02585) = 2.436e-69
2 × exp(−4.3572/0.02585) = 1.267e-73
2 × exp(−4.8734/0.02585) = 2.702e-82
2 × exp(−4.9859/0.02585) = 3.485e-84
2 × exp(−5.4322/0.02585) = 1.105e-91
The other 6 orderings add 0.
Z = 4.443, so F = −kT ln Z = -0.0386 eV for the cell, or -0.74 meV/atom. The mean ΔE is 0.0029 eV, so S = ln Z + ⟨ΔE⟩/kT = 1.491 + 0.112 = 1.604 k for the cell, against ln 28 = 3.332 k for a random arrangement.

At 900 K, kT = 0.07756 eV. For F1, the 10 largest terms g exp(−ΔE/kT), with ΔE in eV for the cell of 52 atoms above its lowest ordering, and g the number of arrangements that an ordering stands for:
2 × exp(−0.0014/0.07756) = 1.964
2 × exp(−0.0066/0.07756) = 1.837
1 × exp(−0.0000/0.07756) = 1
1 × exp(−2.0136/0.07756) = 5.297e-12
2 × exp(−2.3558/0.07756) = 1.286e-13
2 × exp(−4.1022/0.07756) = 2.136e-23
2 × exp(−4.3572/0.07756) = 7.972e-25
2 × exp(−4.8734/0.07756) = 1.026e-27
2 × exp(−4.9859/0.07756) = 2.407e-28
2 × exp(−5.4322/0.07756) = 7.618e-31
The other 6 orderings add 0.
Z = 4.801, so F = −kT ln Z = -0.1217 eV for the cell, or -2.34 meV/atom. The mean ΔE is 0.0031 eV, so S = ln Z + ⟨ΔE⟩/kT = 1.569 + 0.040 = 1.609 k for the cell, against ln 28 = 3.332 k for a random arrangement.

For F1 against temperature: the mean energy and the free energy of the arrangements (meV/atom above the lowest state, without vibrations), their entropy and heat capacity (k per atom), the lowest ordering's share, and the Warren–Cowley parameters of nearest shared sites (Mo-Hf), which are negative where unlike neighbours are commoner than by chance. Where the atoms' sizes differ much, that shell can miss the longer bonds, and since the parameters are normalised by the overall composition they can then pass their usual bounds. An ordering's symmetry copies count as arrangements here. A random arrangement's entropy is 0.064 k per atom.
100 K: E +2.0, F +1.7, S 0.030, C 0.002, lowest 28%, α -0.25; 72% has left the framework
200 K: E +2.0, F +1.5, S 0.031, C 0.000, lowest 24%, α -0.17; 76% has left the framework
300 K: E +2.0, F +1.2, S 0.031, C 0.000, lowest 23%, α -0.14; 77% has left the framework
450 K: E +2.0, F +0.8, S 0.031, C 0.000, lowest 22%, α -0.12; 78% has left the framework
600 K: E +2.0, F +0.4, S 0.031, C 0.000, lowest 21%, α -0.10; 79% has left the framework
750 K: E +2.0, F 0.0, S 0.031, C 0.000, lowest 21%, α -0.10; 79% has left the framework
900 K: E +2.0, F -0.4, S 0.031, C 0.000, lowest 21%, α -0.09; 79% has left the framework
1050 K: E +2.0, F -0.8, S 0.031, C 0.000, lowest 21%, α -0.09; 79% has left the framework
1200 K: E +2.0, F -1.2, S 0.031, C 0.000, lowest 21%, α -0.09; 79% has left the framework
1500 K: E +2.0, F -2.0, S 0.031, C 0.000, lowest 20%, α -0.08; 80% has left the framework
1800 K: E +2.0, F -2.8, S 0.031, C 0.000, lowest 20%, α -0.08; 80% has left the framework

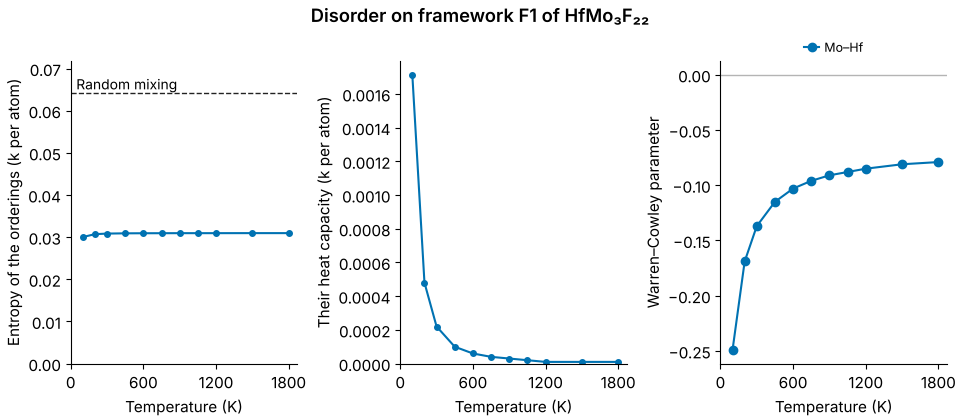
The orderings of framework F1 in equilibrium, without vibrations. Their entropy is 0.031 k per atom at 300 K and 0.031 at 900 K, against 0.064 for random mixing. A negative Warren–Cowley parameter means that unlike neighbours are commoner than by chance; up to 80% of the weight is on orderings that left the framework.

The lowest ordering of F1:
P1; a 5.067, b 9.730, c 15.212, α 90.2, β 96.5, γ 98.8
Hf 0.284 0.040 0.073
Hf 0.711 0.965 0.927
Mo 0.446 0.706 0.407
Mo 0.814 0.572 0.136
Mo 0.084 0.840 0.676
Mo 0.909 0.165 0.324
Mo 0.546 0.300 0.593
Mo 0.182 0.433 0.864
F 0.132 0.672 0.113
F 0.982 0.509 0.237
F 0.529 0.560 0.347
F 0.766 0.807 0.386
F 0.131 0.603 0.428
F 0.367 0.853 0.467
F 0.649 0.636 0.035
F 0.496 0.473 0.159
F 0.767 0.736 0.695
F 0.591 0.065 0.346
F 0.402 0.941 0.654
F 0.226 0.269 0.305
F 0.828 0.313 0.384
F 0.251 0.781 0.778
F 0.925 0.906 0.575
F 0.992 0.021 0.261
F 0.079 0.083 0.944
F 0.547 0.052 0.830
F 0.802 0.804 0.877
F 0.447 0.953 0.170
F 0.192 0.201 0.123
F 0.380 0.884 0.984
F 0.615 0.121 0.017
F 0.916 0.921 0.056
F 0.013 0.496 0.763
F 0.861 0.403 0.572
F 0.382 0.360 0.490
F 0.864 0.333 0.887
F 0.499 0.531 0.840
F 0.708 0.239 0.694
F 0.626 0.153 0.532
F 0.249 0.285 0.802
F 0.002 0.984 0.739
F 0.743 0.224 0.221
F 0.283 0.768 0.306
F 0.610 0.646 0.509
F 0.884 0.425 0.074
F 0.745 0.720 0.198
F 0.348 0.369 0.964
F 0.226 0.199 0.613
F 0.463 0.447 0.653
F 0.113 0.580 0.926
F 0.165 0.693 0.616
F 0.068 0.100 0.425
Hf has 6 F at 1.88–2.18 Å; Mo has 6 F at 1.81–1.83 Å.
Volume 14.16 Å³/atom. Energy +2.0 meV/atom.

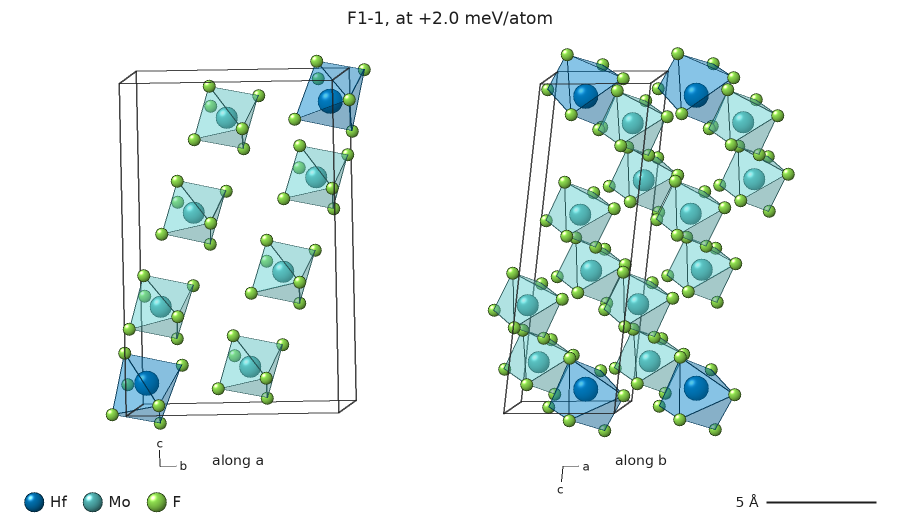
F1-1, at +2.0 meV/atom, seen along a (left) and along b (right), with its conventional cell outlined. Polyhedra are drawn round Hf and Mo.

The special quasirandom structure of F1, relaxed:
P1; a 4.835, b 10.059, c 16.228, α 87.7, β 88.0, γ 89.7
Hf 0.200 0.444 0.903
Hf 0.211 0.148 0.382
Mo 0.052 0.962 0.844
Mo 0.709 0.065 0.128
Mo 0.919 0.300 0.595
Mo 0.579 0.782 0.692
Mo 0.281 0.701 0.394
Mo 0.853 0.561 0.147
F 0.363 0.267 0.861
F 0.338 0.644 0.701
F 0.088 0.458 0.606
F 0.240 0.219 0.623
F 0.627 0.388 0.553
F 0.759 0.141 0.587
F 0.262 0.377 0.011
F 0.802 0.446 0.899
F 0.021 0.261 0.306
F 0.428 0.931 0.648
F 0.358 0.018 0.312
F 0.758 0.685 0.770
F 0.584 0.717 0.589
F 0.547 0.192 0.190
F 0.015 0.033 0.459
F 0.730 0.931 0.766
F 0.873 0.939 0.064
F 0.408 0.958 0.141
F 0.018 0.166 0.112
F 0.168 0.071 0.759
F 0.900 0.821 0.899
F 0.566 0.143 0.037
F 0.338 0.980 0.913
F 0.854 0.094 0.893
F 0.681 0.501 0.243
F 0.565 0.594 0.426
F 0.097 0.664 0.492
F 0.549 0.659 0.121
F 0.163 0.469 0.174
F 0.462 0.740 0.296
F 0.444 0.840 0.441
F 0.990 0.705 0.196
F 0.856 0.988 0.220
F 0.290 0.826 0.782
F 0.787 0.304 0.700
F 0.058 0.293 0.485
F 0.326 0.621 0.895
F 0.269 0.405 0.779
F 0.014 0.617 0.048
F 0.990 0.802 0.362
F 0.123 0.556 0.352
F 0.724 0.419 0.095
F 0.552 0.215 0.420
F 0.929 0.818 0.652
Hf has 4 or 5 F at 1.88–2.08 Å; Mo has 6 or 7 F at 1.79–2.11 Å.
Volume 15.16 Å³/atom. Energy +112.6 meV/atom.

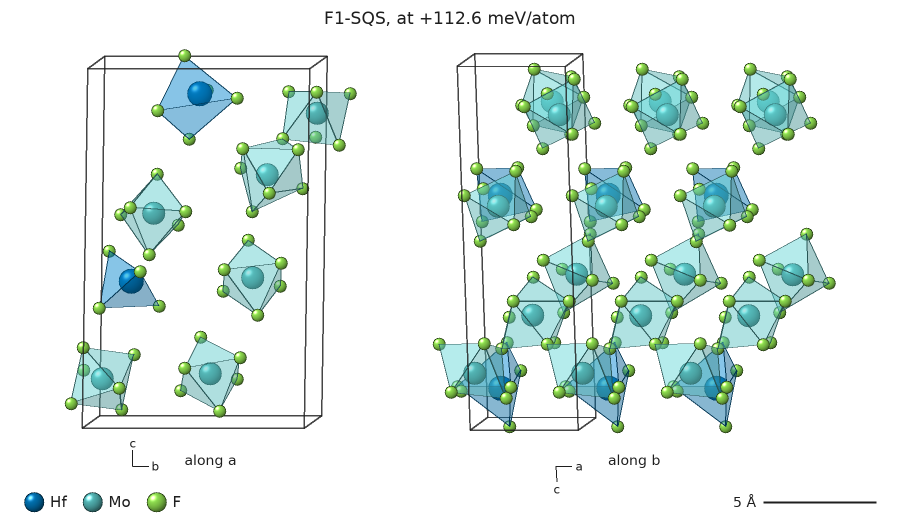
F1-SQS, at +112.6 meV/atom, seen along a (left) and along b (right), with its conventional cell outlined. Polyhedra are drawn round Hf and Mo.

## Competing phases

29 phases of these elements were relaxed in the same potential. They are known or predicted structures, some with an element swapped. The lowest mixture of them with the composition HfMo3F22, by shares of the atoms, with formation energies in eV per atom:
0.8077 of MoF6 (R-3), -2.3670
0.1923 of HfF4 (P42/m), -4.0151
The mixture's formation energy is -2.6839 and that of the lowest state of HfMo3F22 is -2.6433 eV per atom, so the crystal lies 40.6 meV/atom above the mixture at 0 K, without zero-point energy. At 0 K in this potential, HfMo3F22 is unstable against decomposition into MoF6 and HfF4. A competing phase that the list lacks would raise that height.

Other phases, with the space group that each started in, its formation energy in eV per atom and its height in meV per atom above that mixture's plane, which isn't unique, as the mixture has fewer phases than elements:
MoF5 (C2/m) -2.396, 0
MoF6 (Pnma) -2.367, 0
HfF4 (P21/c) -4.015, +1
HfF4 (C2/c) -4.013, +2
MoF5 (Pbcm) -2.390, +5
MoF6 (Im-3m) -2.333, +34
MoF4 (C2/c) -2.382, +54
MoF5 (C2/c) -2.331, +64
MoF4 (P42/mnm) -2.363, +73
MoF4 (P1) -2.345, +92
MoF3 (R-3c) -2.356, +140
MoF3 (Pm-3m) -2.321, +176
F2 (C2/c) 0.000, +2194
F2 (Cmce) 0.001, +2195
F2 (C2/m) 0.002, +2196
Mo (Im-3m) 0.000, +3402
Mo (Fm-3m) 0.476, +3878
Mo (P2/c) 0.551, +3954
HfMo3 (Immm) -0.038, +5338
HfMo2 (Fd-3m) -0.148, +5886
HfMo2 (P63/mmc) -0.139, +5895
HfMo2 (P63/mmc) -0.127, +5907
Hf (P63/mmc) 0.000, +11298
Hf (P6/mmm) 0.041, +11339
Hf (Fm-3m) 0.068, +11366
Hf (Im-3m) 0.191, +11489

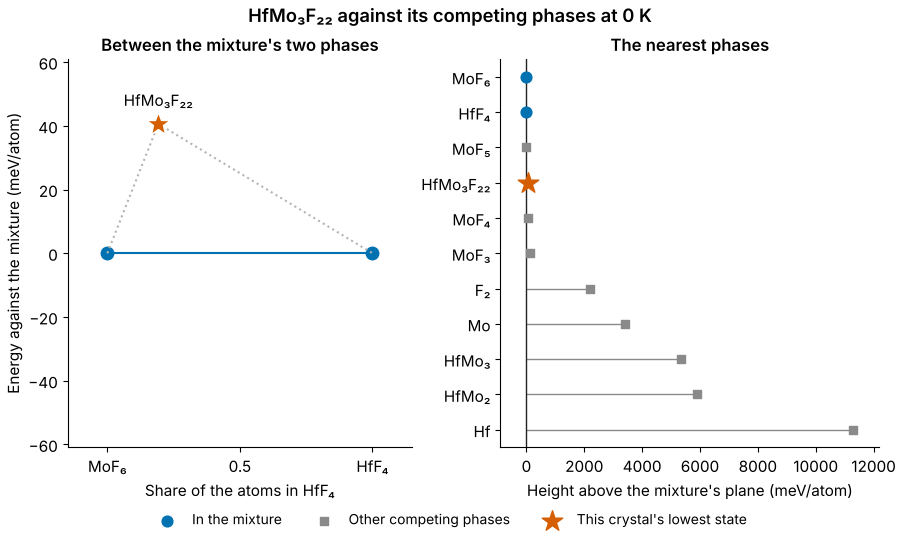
At 0 K the lowest state of HfMo3F22 lies 40.6 meV/atom above the lowest mixture of the competing phases that were tried, which by shares of the atoms is 81% MoF6 and 19% HfF4. On the right, the lowest form of each nearby phase is set against a plane through the mixture's energies. With fewer phases than elements that plane isn't unique, so the other phases' heights depend on its choice.

## The polymorphs against temperature

A polymorph is one ordered structure, or one framework with all its orderings, and states of nearly the same structure count as one. Its free energy is its static energy, with the free energy of its own orderings if it has any, plus harmonic vibrations, which for a framework are interpolated between those of up to three orderings. The symmetry copies of a framework's lowest ordering don't count as entropy in it. Polymorphs don't mix: at each temperature the crystal takes the one of lowest free energy. The harmonic estimate flatters floppy frameworks, above all when hot, and knows nothing of melting. Orderings are worked out for only a few frameworks at most, so any other polymorph has no entropy of mixing, and its free energy is an upper bound.

The polymorphs in order of free energy at 300 K, with the space group (at a tolerance of its own, so it can differ from the other tables') and the volume in Å³/atom of the lowest state, and the energy in meV per atom above the products: static, and then the free energy at 100, 300, 600 and 900 K:
S2, P-1, 14.03: +40.7; +38.1, +38.3, +87.0, +132.7
S1, P-1, 14.01: +40.6; +38.6, +39.9, +90.2, +137.6
S3, C2/c, 14.04: +40.9; +38.8, +39.9, +90.1, +137.2
F1, P-1, 14.16: +42.6; +40.2, +41.1, +90.7, +137.3 (orderings of one framework)
S45, P1, 14.50: +45.1; +42.1, +41.4, +88.8, +133.1 (its lowest state is S42)
S65, P1, 14.64: +45.7; +42.4, +41.5, +88.3, +132.1
S64, P1, 14.69: +45.6; +42.5, +41.7, +88.8, +132.9
S15, P-1, 14.21: +43.3; +41.0, +41.8, +91.5, +138.1
S52, P1, 14.51: +45.3; +42.4, +42.2, +90.1, +135.0
S69, P1, 14.61: +45.8; +42.8, +42.3, +90.0, +134.6
S16, P-1, 14.35: +43.4; +41.3, +42.5, +92.6, +139.7
S22, P1, 14.51: +44.0; +41.7, +42.5, +92.1, +138.7
S21, P1, 14.37: +43.9; +41.7, +42.6, +92.3, +139.1
S99, P1, 14.70: +46.6; +43.4, +42.6, +89.7, +133.7
S24, P-1, 14.38: +44.2; +41.9, +42.7, +92.2, +138.7
S23, P1, 14.57: +44.1; +41.8, +42.7, +92.4, +139.1
S72, P-1, 14.89: +45.9; +43.1, +43.1, +91.4, +136.7
S5, P1, 14.38: +42.4; +40.9, +43.2, +95.0, +143.8
S290, P-1, 15.09: +49.5; +45.8, +44.0, +89.5, +132.1
S254, P1, 14.97: +49.0; +45.5, +44.1, +90.2, +133.4 (its lowest state is S253)
S14, P-1, 14.13: +43.2; +42.0, +44.8, +97.3, +146.9
S309, P1, 15.05: +49.7; +46.4, +45.3, +91.9, +135.5
S291, P-1, 14.88: +49.5; +47.5, +48.8, +99.1, +146.4 (vibrations borrowed from the most alike state)
S231, P1, 15.31: +48.7; +47.2, +49.7, +101.8, +150.9
S751, P1, 14.86: +55.8; +51.9, +49.8, +94.9, +137.0 (soft modes, so its free energy is rough)

Would HfMo3F22 split into other compounds? At each temperature in K, its lowest polymorph, that polymorph's free energy in meV per atom above the products', so that it splits where this is positive, and the reaction:
0 (static): S1, +40.6; HfMo3F22 → 3 MoF6 + HfF4
100: S2, +38.1; HfMo3F22 → 3 MoF6 + HfF4
200: S2, +35.7; HfMo3F22 → 3 MoF6 + HfF4
300: S2, +38.3; HfMo3F22 → HfF4 + 3 MoF6 (gas)
450: S2, +63.1; HfMo3F22 → HfF4 + 3 MoF6 (gas)
600: S2, +87.0; HfMo3F22 → HfF4 + 3 MoF6 (gas)
750: S2, +110.2; HfMo3F22 → HfF4 + 3 MoF6 (gas)
900: S290, +132.1; HfMo3F22 → HfF4 + 3 MoF6 (gas)

In this potential, at 100 and 200 K HfMo3F22 is unstable, and would split into HfF4 and MoF6; at 300, 450, 600, 750 and 900 K it is unstable, and would split into HfF4 and MoF6 gas. The products are the lowest mixture of the competing phases at each temperature, as ordered harmonic solids or ideal gases at 1 bar. There are no liquids, so a temperature at which a gas appears is rough. They form no solid solutions, which flatters a hot crystal. Nothing here says how fast it would split. Among the products at 0 K, MoF6 and HfF4 came from a known structure with an element swapped. MoF6 had over 1% of imaginary modes in a small supercell, which were counted as real, so the products' free energy is rough.

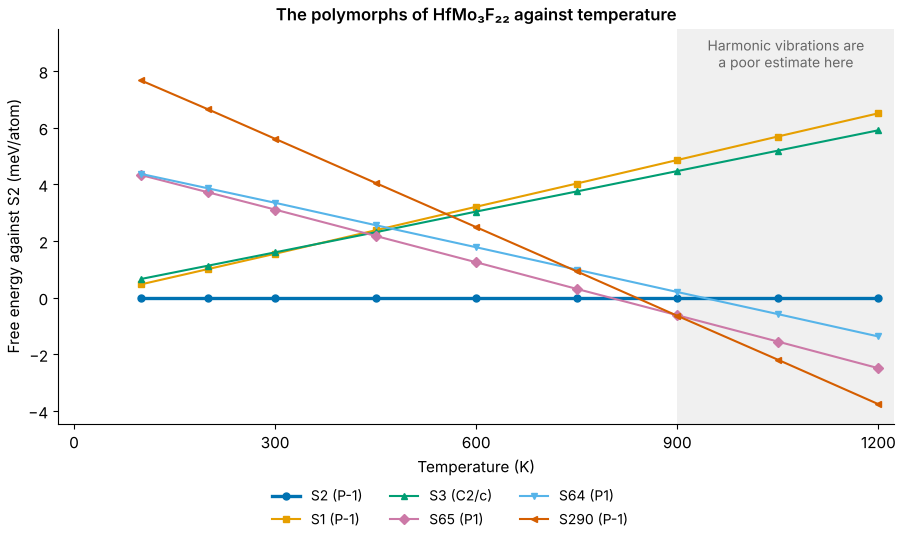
The free energies of the 6 polymorphs that come nearest to the lowest at some temperature up to 900 K, each with harmonic vibrations and any orderings of its own. The lowest is S2 from 100 to 750 K and S290 at 900 K. The next is S1 at 300 K, 1.5 meV/atom higher, and S65 at 900 K, 0.0 meV/atom higher.

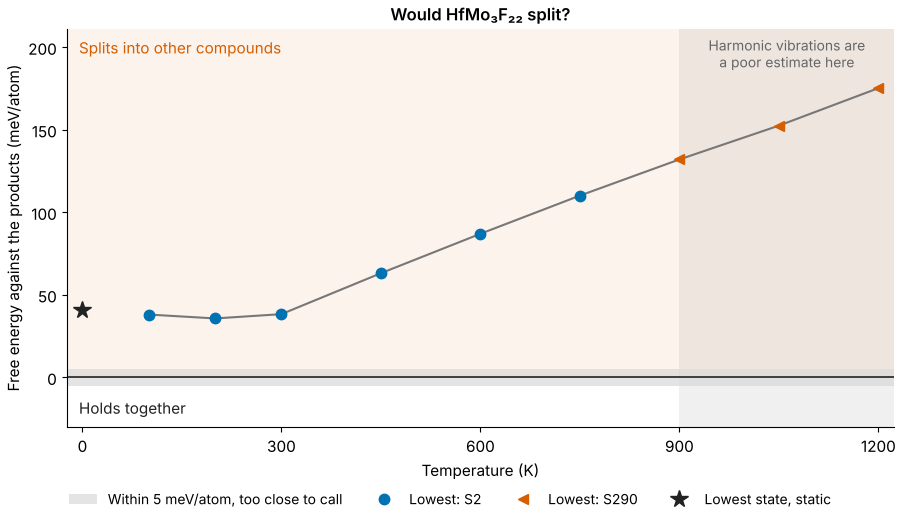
The free energy of the lowest polymorph against the lowest products at each temperature, in the learned potential with harmonic vibrations on both sides. It lies at +38.3 meV/atom at 300 K and +132.1 at 900 K. The products are HfF4 and MoF6 gas at 300 K, and the same at 900 K. By 1200 K they are HfF4 gas and MoF6 gas. They form no solid solutions, and nothing is allowed to melt.
